# The statistical mechanics of Ho2Re3H18

The nominal charges in Ho2Re3H18 are Ho +3, Re +4 and H -1. This works out the orderings within each of its polymorphs, which polymorph is lowest at each temperature, and whether it would split into other compounds. These energies come from a learned interatomic potential, not from DFT, and are for static structures at zero pressure. Heights are in meV per atom above the lowest state that the search found. A structure is given by its space group, its conventional cell in Å and degrees, and one atom of each site, with its Wyckoff position and fractional coordinates. Wave vectors and meshes refer to the primitive cell that was calculated, which isn't always the one printed. An atom's neighbours are those within 1.2 times the distance of its nearest, with each distance scaled by the two atoms' covalent radii, and any within the sum of those radii.

## Exchanges

The energy in eV to exchange two atoms and relax, from the cheapest to the dearest exchange tried:
In S1, in a cell of 46 atoms: Ho with Re, 3.39 to 6.78.
In S2, in a cell of 46 atoms: Ho with Re, 2.67 to 6.39.
In S3, in a cell of 46 atoms: Ho with Re, 2.63 to 4.99.
In S4, in a cell of 46 atoms: Ho with Re, 2.61 to 6.28.
In S5, in a cell of 46 atoms: Ho with Re, 2.66 to 7.52.
In S6, in a cell of 46 atoms: Ho with Re, 2.59 to 5.43.
In S7, in a cell of 46 atoms: Ho with Re, 2.24 to 5.62.
In S8, in a cell of 46 atoms: Ho with Re, 1.19 to 5.26.
In S9, in a cell of 46 atoms: Ho with Re, 2.17 to 5.25.
In S10, in a cell of 46 atoms: Ho with Re, 2.53 to 6.82.
In S11, in a cell of 46 atoms: Ho with Re, 2.91 to 5.36.
In S12, in a cell of 46 atoms: Ho with Re, 2.57 to 5.96.

## Competing phases

27 phases of these elements were relaxed in the same potential. They are known or predicted structures, some with an element swapped. The lowest mixture of them with the composition Ho2Re3H18, by shares of the atoms, with formation energies in eV per atom:
0.3478 of HoH3 (P63cm), -0.6504
0.1304 of Re (P63/mmc), 0.0000
0.5217 of H2 (Cmce), -0.0003
The mixture's formation energy is -0.2264 and that of the lowest state of Ho2Re3H18 is -0.1117 eV per atom, so the crystal lies 114.7 meV/atom above the mixture at 0 K, without zero-point energy. At 0 K in this potential, Ho2Re3H18 is unstable against decomposition into HoH3, Re and H2. A competing phase that the list lacks would raise that height.

Other phases, with the space group that each started in, its formation energy in eV per atom and its height in meV per atom above that mixture's plane:
H2 (P63/mmc) 0.000, 0
H2 (I4/mmm) 0.000, +1
HoH3 (P63/mmc) -0.645, +6
Re8H (P-3m1) 0.006, +6
Re (R-3m) 0.022, +22
Re (P63/mmc) 0.028, +28
Ho4H11 (I4/mmm) -0.646, +48
Ho2H5 (I41/amd) -0.680, +63
Re (Fm-3m) 0.081, +81
Ho4H9 (I4/mmm) -0.703, +97
Ho10H21 (P-1) -0.713, +126
HoH2 (Fm-3m) -0.725, +142
HoRe12 (I4/mmm) 0.028, +228
HoRe2 (P63/mmc) -0.235, +632
HoH (P42/mmc) -0.509, +791
Ho3H (Pmma) -0.241, +1710
Ho4H (Pm-3m) -0.152, +1928
Ho8H (P-3m1) -0.084, +2228
Ho (P63/mmc) 0.000, +2601
Ho (R-3m) 0.008, +2608
Ho (P63/mmc) 0.012, +2613

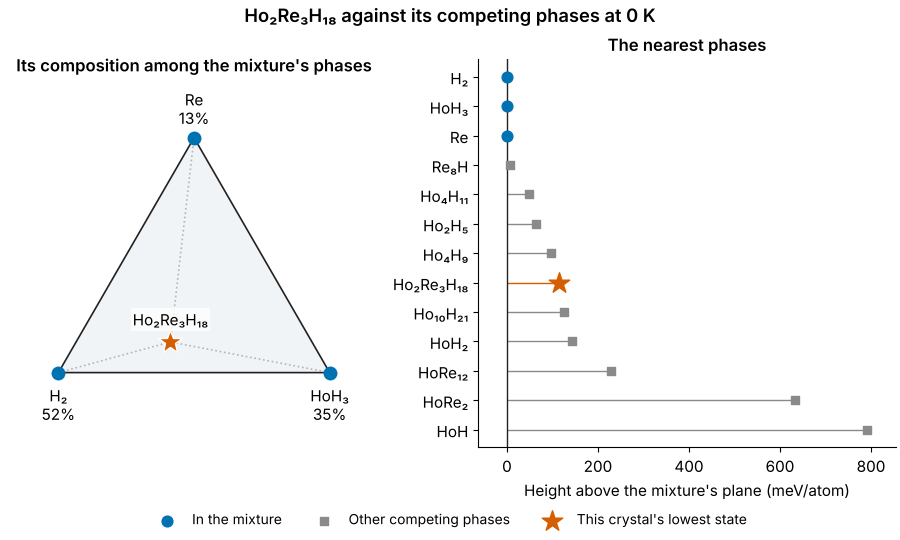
At 0 K the lowest state of Ho2Re3H18 lies 114.7 meV/atom above the lowest mixture of the competing phases that were tried, which by shares of the atoms is 52% H2, 35% HoH3 and 13% Re. On the right, the lowest form of each nearby phase is set against a plane through the mixture's energies.

## The polymorphs against temperature

A polymorph is one ordered structure, or one framework with all its orderings, and states of nearly the same structure count as one. Its free energy is its static energy, with the free energy of its own orderings if it has any, plus harmonic vibrations, which for a framework are interpolated between those of up to three orderings. The symmetry copies of a framework's lowest ordering don't count as entropy in it. Polymorphs don't mix: at each temperature the crystal takes the one of lowest free energy. The harmonic estimate flatters floppy frameworks, above all when hot, and knows nothing of melting. Orderings are worked out for only a few frameworks at most, so any other polymorph has no entropy of mixing, and its free energy is an upper bound.

The polymorphs in order of free energy at 300 K, with the space group (at a tolerance of its own, so it can differ from the other tables') and the volume in Å³/atom of the lowest state, and the energy in meV per atom above the products: static, and then the free energy at 100, 300, 600 and 900 K:
S1, C2/c, 7.77: +114.7; +176.8, +236.7, +338.4, +455.2
S3, P1, 7.41: +119.0; +178.3, +237.4, +336.9, +450.9
S10, P1, 7.43: +120.2; +178.4, +237.5, +336.7, +450.3
S27, P-1, 7.22: +122.5; +179.3, +238.1, +337.4, +451.2
S4, P1, 7.38: +119.1; +179.2, +238.2, +337.8, +452.3
S5, P1, 7.37: +119.1; +178.7, +238.3, +338.9, +454.2
S24, P1, 7.24: +122.2; +178.9, +238.5, +339.2, +454.5
S70, P1, 7.25: +124.2; +180.1, +239.0, +338.2, +452.0
S34, P1, 7.53: +122.8; +180.2, +239.5, +339.3, +453.7
S22, P1, 7.51: +121.9; +180.6, +239.5, +338.6, +452.4
S32, P1, 7.30: +122.7; +180.7, +239.6, +339.1, +453.2
S12, P1, 7.35: +120.3; +180.1, +239.6, +340.3, +455.8
S13, P1, 7.57: +120.4; +180.3, +239.6, +339.7, +454.4
S19, P1, 7.40: +121.5; +180.6, +239.7, +339.3, +453.6
S7, P1, 7.42: +119.9; +180.4, +239.7, +339.8, +454.6
S6, P1, 7.74: +119.6; +181.4, +240.5, +340.5, +455.5
S2, P1, 7.72: +118.8; +181.1, +240.6, +341.6, +457.7
S115, P1, 7.21: +125.5; +182.0, +240.7, +340.0, +453.8
S119, P1, 7.21: +125.6; +181.9, +241.0, +340.1, +453.7
S213, P1, 7.25: +127.2; +182.5, +241.3, +340.3, +453.7
S9, P1, 7.69: +120.0; +182.9, +242.4, +343.6, +460.1
S411, P1, 7.26: +130.0; +185.9, +244.7, +343.5, +456.7
S106, P1, 7.45: +125.3; +186.6, +245.0, +343.8, +457.4
S255, P1, 7.42: +127.9; +186.2, +245.3, +344.7, +458.8
S157, P1, 7.50: +126.3; +186.3, +245.3, +345.1, +459.7
S678, P1, 7.63: +133.3; +191.5, +249.7, +347.8, +460.4
S1299, P1, 7.52: +141.8; +199.2, +258.4, +358.3, +472.7 (vibrations borrowed from the most alike state)
S1124, P1, 8.29: +139.2; +200.3, +258.8, +357.6, +471.4

Would Ho2Re3H18 split into other compounds? At each temperature in K, its lowest polymorph, that polymorph's free energy in meV per atom above the products', so that it splits where this is positive, and the reaction:
0 (static): S1, +114.7; Ho2Re3H18 → 2 HoH3 + 3 Re + 12 H (as solid H2)
100: S1, +176.8; Ho2Re3H18 → 2 HoH3 + 3 Re + 6 H2 (gas)
200: S1, +205.0; Ho2Re3H18 → 2 HoH3 + 3 Re + 6 H2 (gas)
300: S1, +236.7; Ho2Re3H18 → 2 HoH3 + 3 Re + 6 H2 (gas)
450: S3, +286.6; Ho2Re3H18 → 2 HoH3 + 3 Re + 6 H2 (gas)
600: S10, +336.7; Ho2Re3H18 → 2 HoH3 + 3 Re + 6 H2 (gas)
750: S10, +391.9; 4 Ho2Re3H18 → 12 Re + 2 Ho4H9 + 27 H2 (gas)
900: S10, +450.3; Ho2Re3H18 → 2 HoH2 + 3 Re + 7 H2 (gas)

In this potential, at 100, 200, 300, 450 and 600 K Ho2Re3H18 is unstable, and would split into HoH3, Re and H2 gas; at 750 K it is unstable, and would split into Ho4H9, Re and H2 gas; at 900 K it is unstable, and would split into HoH2, Re and H2 gas. The products are the lowest mixture of the competing phases at each temperature, as ordered harmonic solids or ideal gases at 1 bar. There are no liquids, so a temperature at which a gas appears is rough. They form no solid solutions, which flatters a hot crystal. Nothing here says how fast it would split.

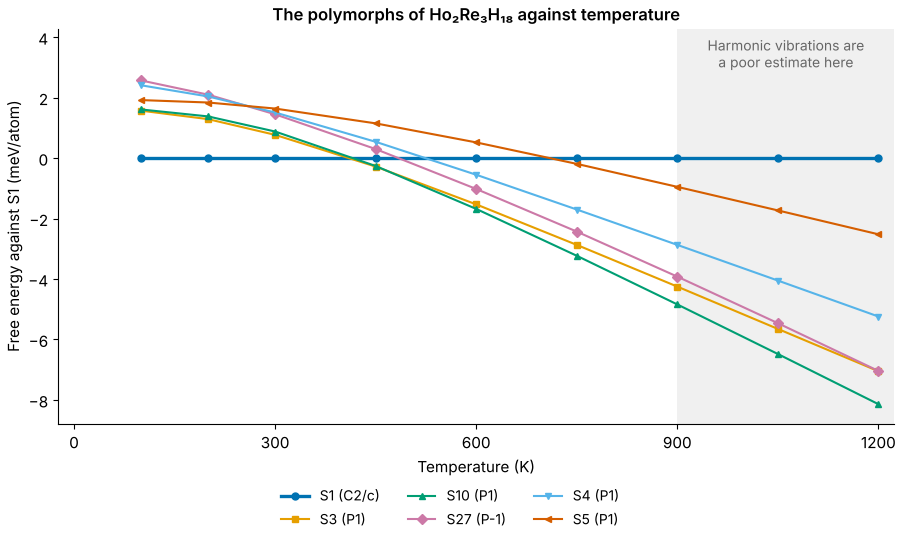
The free energies of the 6 polymorphs that come nearest to the lowest at some temperature up to 900 K, each with harmonic vibrations and any orderings of its own. The lowest is S1 from 100 to 300 K, S3 at 450 K and S10 from 600 to 900 K. The next is S3 at 300 K, 0.8 meV/atom higher, and S3 at 900 K, 0.6 meV/atom higher.

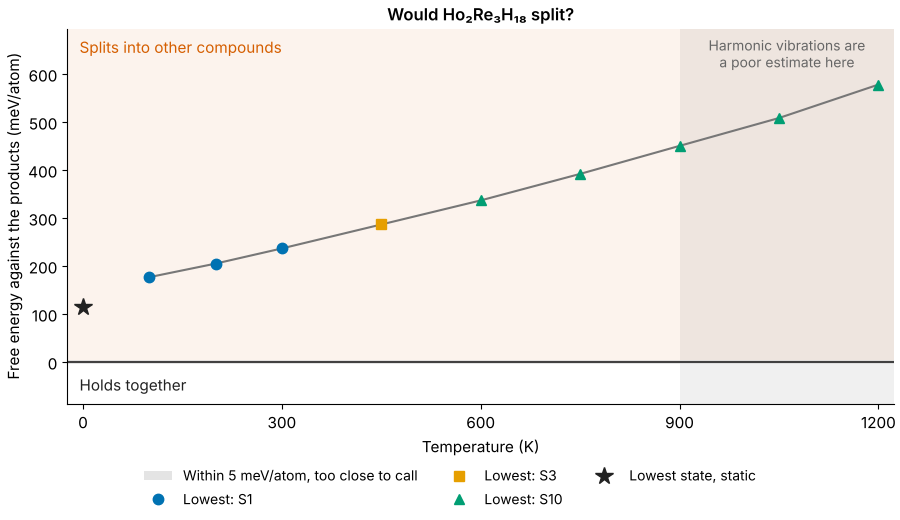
The free energy of the lowest polymorph against the lowest products at each temperature, in the learned potential with harmonic vibrations on both sides. It lies at +236.7 meV/atom at 300 K and +450.3 at 900 K. The products are HoH3, Re and H2 gas at 300 K, and HoH2, Re and H2 gas at 900 K. By 1200 K they are HoH2, HoRe2 and H2 gas. They form no solid solutions, and nothing is allowed to melt.
